# Photoelasticity: BaSrHgPbO4, polymorph F1

The nominal charges in BaSrHgPbO4 are Ba +2, Sr +2, Hg +2, Pb +2 and O -2.

The state of this polymorph that was run is F1-1.

The modes are from r²SCAN+rVV10, and the response to a field from r²SCAN, in our DFT code.

A strain changes the refractive indices. The photoelastic tensor p is the slope of the inverse of ε∞ against the strain.

The relaxed cell was strained in each of the six ways, in both senses, with the atoms held at their fractional places. The stress in GPa, positive in tension, and the forces in eV/Å are from r²SCAN+rVV10 on a mesh of 8×5×4 k-points. ε∞ is from r²SCAN on a mesh of 5×3×3. Shears are engineering strains, and tensors are listed as xx, yy, zz, yz, xz and xy. Our DFT code returned:

```
strain xx +1%
stress 0.9620 0.5364 0.4923 0.0000 0.1200 0.0000
ε∞ 4.073252 4.478778 4.659592 0.000000 0.062135 0.000000
O1 0.01982 0.00000 -0.01257
O2 0.00197 0.00000 0.00292
O3 -0.02941 0.00000 0.02578
O4 0.05362 0.00000 -0.01737
Sr1 -0.02224 0.00000 -0.01398
Ba1 0.04424 0.00000 -0.02483
Hg1 0.00135 0.00000 0.00364
Pb1 -0.06935 0.00000 0.03639

strain xx -1%
stress -0.9916 -0.5824 -0.5077 0.0000 -0.1220 0.0000
ε∞ 4.125797 4.544320 4.703824 0.000000 0.069702 0.000000
O1 -0.01729 0.00000 0.01329
O2 -0.00392 0.00000 -0.00607
O3 0.02403 0.00001 -0.02860
O4 -0.04980 0.00000 0.01732
Sr1 0.02566 0.00000 0.01094
Ba1 -0.04638 0.00000 0.02632
Hg1 -0.00806 0.00000 0.00373
Pb1 0.07576 0.00000 -0.03694

strain yy +1%
stress 0.5383 1.1144 0.4233 0.0000 -0.0835 0.0000
ε∞ 4.075641 4.501333 4.663726 0.000000 0.070426 0.000000
O1 0.02093 -0.00001 -0.03371
O2 0.00275 0.00001 0.01362
O3 -0.05599 0.00000 0.01521
O4 0.08229 0.00000 -0.01196
Sr1 -0.01576 0.00000 0.02376
Ba1 0.03680 0.00000 -0.05277
Hg1 0.00621 0.00000 0.01110
Pb1 -0.07722 0.00000 0.03475

strain yy -1%
stress -0.5807 -1.1865 -0.4264 0.0000 0.1033 0.0000
ε∞ 4.122633 4.521753 4.699367 0.000000 0.061234 0.000000
O1 -0.02292 -0.00001 0.03516
O2 -0.00238 0.00001 -0.01777
O3 0.05576 0.00000 -0.01658
O4 -0.08558 0.00000 0.01055
Sr1 0.01868 0.00000 -0.02973
Ba1 -0.04065 0.00000 0.05835
Hg1 -0.01323 0.00000 -0.00414
Pb1 0.09032 0.00000 -0.03585

strain zz +1%
stress 0.4865 0.4131 2.6287 0.0000 0.2457 0.0000
ε∞ 4.107206 4.517889 4.710759 0.000000 0.066934 0.000000
O1 0.03741 -0.00001 0.27181
O2 -0.03538 0.00001 -0.26164
O3 -0.00850 0.00000 -0.15129
O4 -0.01140 0.00000 -0.01048
Sr1 -0.02515 0.00000 -0.00203
Ba1 0.05373 0.00000 -0.05236
Hg1 0.00823 0.00000 -0.03200
Pb1 -0.01892 0.00000 0.23798

strain zz -1%
stress -0.5138 -0.4370 -2.8935 0.0000 -0.2882 0.0000
ε∞ 4.092827 4.504841 4.654408 0.000000 0.064895 0.000000
O1 -0.04118 -0.00001 -0.31072
O2 0.04234 0.00001 0.29502
O3 0.00307 0.00000 0.17720
O4 0.01860 0.00000 0.00533
Sr1 0.02733 0.00000 -0.00452
Ba1 -0.05869 0.00000 0.05966
Hg1 -0.01563 0.00000 0.04236
Pb1 0.02417 0.00000 -0.26434

strain yz +2%
stress -0.0072 -0.0012 -0.0067 0.7226 0.0140 -0.1282
ε∞ 4.099190 4.509971 4.680921 0.013054 0.067409 0.020468
O1 -0.00139 -0.06179 0.00302
O2 0.00132 0.02426 -0.00363
O3 -0.00072 0.00639 -0.00106
O4 0.00163 0.00590 -0.00147
Sr1 0.00126 0.03238 -0.00301
Ba1 -0.00176 -0.04499 0.00092
Hg1 -0.00387 0.00450 0.00352
Pb1 0.00353 0.03335 0.00170

strain yz -2%
stress -0.0072 -0.0012 -0.0067 -0.7226 0.0140 0.1283
ε∞ 4.099853 4.510402 4.681030 -0.010588 0.066891 -0.004455
O1 -0.00139 0.06178 0.00301
O2 0.00132 -0.02425 -0.00363
O3 -0.00072 -0.00639 -0.00106
O4 0.00164 -0.00590 -0.00147
Sr1 0.00127 -0.03238 -0.00301
Ba1 -0.00176 0.04499 0.00092
Hg1 -0.00387 -0.00450 0.00352
Pb1 0.00353 -0.03335 0.00170

strain xz +2%
stress 0.2284 -0.1998 0.5123 0.0000 0.7216 0.0000
ε∞ 4.100644 4.526135 4.677222 0.000000 0.069000 0.000000
O1 -0.03654 -0.00001 0.10250
O2 -0.00117 0.00001 -0.11443
O3 0.06432 0.00000 -0.01257
O4 -0.03603 0.00000 -0.00631
Sr1 -0.03648 0.00000 -0.01852
Ba1 -0.02357 0.00000 0.05948
Hg1 0.01434 0.00000 0.04037
Pb1 0.05514 0.00000 -0.05054

strain xz -2%
stress -0.2565 0.1730 -0.5535 0.0000 -0.7432 0.0000
ε∞ 4.099853 4.497601 4.687399 0.000000 0.064230 0.000000
O1 0.04016 -0.00001 -0.09866
O2 0.00178 0.00000 0.11258
O3 -0.07659 0.00000 0.00530
O4 0.04646 0.00000 0.00915
Sr1 0.04253 0.00000 0.01323
Ba1 0.01628 0.00000 -0.05856
Hg1 -0.02214 0.00000 -0.03485
Pb1 -0.04847 0.00000 0.05180

strain xy +2%
stress -0.0429 -0.0517 -0.0146 -0.1287 0.0063 0.8486
ε∞ 4.098792 4.510104 4.680590 0.013518 0.066185 -0.010673
O1 -0.00202 0.07137 0.00197
O2 -0.00075 -0.01423 -0.00339
O3 0.00244 -0.10363 -0.00157
O4 -0.00377 0.08665 -0.00079
Sr1 0.00288 -0.05497 -0.00318
Ba1 -0.00317 0.08344 0.00554
Hg1 -0.00338 0.00432 0.00287
Pb1 0.00777 -0.07295 -0.00146

strain xy -2%
stress -0.0429 -0.0517 -0.0146 0.1287 0.0063 -0.8486
ε∞ 4.098968 4.509911 4.680602 -0.010838 0.066489 0.026171
O1 -0.00202 -0.07138 0.00197
O2 -0.00075 0.01424 -0.00339
O3 0.00244 0.10363 -0.00157
O4 -0.00377 -0.08665 -0.00079
Sr1 0.00288 0.05497 -0.00318
Ba1 -0.00316 -0.08344 0.00554
Hg1 -0.00337 -0.00432 0.00287
Pb1 0.00777 0.07295 -0.00146
```

For the strain xx, ε∞ xx has the slope (4.073252 − 4.125797)/0.02 = -2.6273. The slope of the inverse is −ε∞⁻¹ (slope) ε∞⁻¹. Here and for the indices, ε∞ is the unstrained one of the permittivity's run, from a mesh of 5×3×3, whose xx, yy, zz, yz, xz and xy are 4.1237, 4.5415, 4.7278, 0.0000, 0.0680, 0.0000. With the light's pairs xx, yy, zz, yz, xz and xy as rows and the strains as columns, and averaged over the symmetry, p with the atoms held is:

```
 0.154   0.139  -0.042   0.000  -0.001   0.000
 0.159   0.050  -0.032   0.000  -0.035   0.000
 0.098   0.080  -0.126   0.000   0.012   0.000
 0.000   0.000   0.000  -0.027   0.000  -0.029
 0.016  -0.027  -0.003   0.000  -0.006   0.000
 0.000   0.000   0.000  -0.033   0.000   0.050
```

The strain's forces shift the atoms by the inverse of the force constants times those forces, and the Raman tensors turn the shifts into a further change of ε∞, 4π/V times their product. That adds:

```
 0.060   0.058   0.156   0.000  -0.004   0.000
-0.023  -0.019   0.087   0.000   0.026   0.000
 0.056   0.045   0.315   0.000  -0.012   0.000
 0.000   0.000   0.000  -0.011   0.000   0.027
 0.005   0.015   0.042   0.000  -0.011   0.000
 0.000   0.000   0.000   0.004   0.000  -0.013
```

So the whole tensor is:

```
 0.214   0.197   0.114   0.000  -0.005   0.000
 0.135   0.031   0.055   0.000  -0.009   0.000
 0.154   0.126   0.189   0.000   0.000   0.000
 0.000   0.000   0.000  -0.039   0.000  -0.002
 0.020  -0.012   0.039   0.000  -0.017   0.000
 0.000   0.000   0.000  -0.028   0.000   0.036
```

The strain xx was repeated from a mesh of 8×5×4, which returned these values of ε∞ for its two senses:

```
4.093515 4.505151 4.703445 0.000000 0.064239 0.000000
4.148596 4.573415 4.749380 0.000000 0.071954 0.000000
```

Its largest entry is p₁₁ = 0.214. The entries with the atoms held miss the crystal's symmetry by up to 0.0010, the tests of the frequencies move the ions' part by up to 0.0006, and the Raman tensors' error by up to 0.0262. That repeat moves its column by up to 0.0074. In quadrature, and rounded up, that is ±0.028. The cutoff and the size of the strains weren't tested.

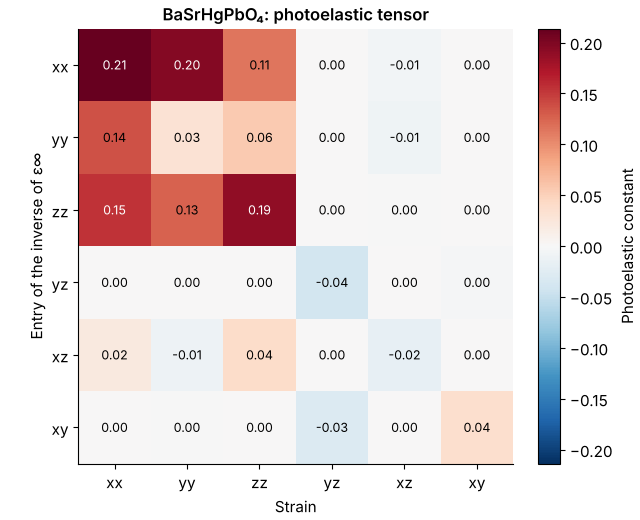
The photoelastic constants of polymorph F1 of BaSrHgPbO4, with the atoms free: the change of each entry of the inverse of ε∞ for each strain.

The same stresses and forces give the elastic constants in GPa, with the atoms free:

```
 75.3   34.5   40.8    0.0   23.6    0.0
 34.5   83.7   42.4    0.0    5.0    0.0
 40.8   42.4  135.0    0.0   20.2    0.0
  0.0    0.0    0.0   31.0    0.0   -0.7
 23.6    5.0   20.2    0.0   23.0    0.0
  0.0    0.0    0.0   -0.7    0.0   25.2
```

Their inverse gives the strains for a pressure of 1 GPa as -1.5121, -0.4713, -0.4412, 0.0000, 2.0406, 0.0000%. Through p, ε∞ then changes by 0.08148, 0.05400 and 0.08464 along x, y and z, and over 2n that is 0.02006, 0.01267 and 0.01946 in the index for each GPa.

Sound bends light in proportion to n⁶p²/ρv³. The density ρ is 7531 kg/m³, and the speed v of a compression along each axis, taken as √(C/ρ) with that axis's own constant, is 3163, 3333 and 4235 m/s. With the light's polarisation as rows and the sound's direction as columns, the figures in 10⁻¹⁵ s³/kg are:

```
13.44   9.72   1.60
 7.21   0.32   0.50
10.55   6.00   6.61
```

That leaves out the coupling to shear waves along an axis of low symmetry.

The error bars are numerical, and rounded up. They leave out the functional's own error, which is usually the larger, and all effects of temperature.

These are this log's own runs. The modes and the unstrained crystal's tensors are from those of the earlier logs, whose wall times name their builds.

```
Our DFT code, r²SCAN+rVV10, the stress and forces of a strained cell: 8 atoms (Cm at rest), 8×5×4 k-points, 500 eV, 32 s (median of 6 runs) on 16 CPU threads (Intel(R) Xeon(R) Processor @ 2.70GHz)
Our DFT code, r²SCAN, ε∞ of a strained cell: 8 atoms (Cm at rest), 5×3×3 k-points, 500 eV, 81 s (median of 12 runs) on 4 CPU threads (Intel(R) Xeon(R) Processor @ 2.30GHz)
Our DFT code, r²SCAN+rVV10, the stress and forces of a strained cell: 8 atoms (Cm at rest), 8×5×4 k-points, 500 eV, 33 s (median of 6 runs) on 16 CPU threads (Intel(R) Xeon(R) Processor @ 2.30GHz)
Our DFT code, r²SCAN, ε∞ of a strained cell, from a finer mesh: 8 atoms (Cm at rest), 8×5×4 k-points, 500 eV, 99 s (median of 2 runs) on 16 CPU threads (Intel(R) Xeon(R) Processor @ 2.30GHz)
```
